# Charges and bonding: SrNb5Pt3, polymorph F1

SrNb5Pt3 is treated as an alloy, with no charges.

Values are for ordering F1-1 (P1) alone. It stands for 100% of this polymorph's weight at 300 K, which includes any orderings that have no DFT of their own.

Bader's analysis divides space at the surfaces across which the electron density has no gradient, so that each nucleus has a basin. The basins were found in the density of all electrons, rebuilt from the projector-augmented waves, with the weights of Yu and Trinkle in critic2. The smooth valence density was then added up in them, since a grid can't resolve the cusps at the nuclei.

The cell has 36 atoms, and these vectors in Å, which fix the axes x, y and z and all fractional coordinates: a₁ = (6.4308, 0.0000, 0.0005); a₂ = (0.0001, 6.6876, -0.0001); a₃ = (1.6071, 1.6721, 15.6036). The density is that of r²SCAN+rVV10 in VASP at 600 eV, on a 5×5×2 mesh of k-points, and is tabulated on a grid of 96×96×240 points.

```
       N       E                     dE             d eps       ncg     rms          rms(c)
DAV:   1    -0.161540990207E+04   -0.16154E+04   -0.87960E+02 25872   0.104E+02    0.101E+02
DAV:   2    -0.288579745392E+04   -0.12704E+04   -0.18042E+04 24736   0.162E+02    0.346E+02
DAV:   3    -0.144191882950E+04    0.14439E+04   -0.28999E+03 22776   0.157E+02    0.157E+02
DAV:   4    -0.120218102707E+04    0.23974E+03   -0.13558E+03 23472   0.663E+01    0.729E+01
DAV:   5    -0.122617671840E+04   -0.23996E+02   -0.67835E+02 23416   0.497E+01    0.733E+01
DAV:   6    -0.123376954184E+04   -0.75928E+01   -0.15518E+02 23112   0.243E+01    0.668E+01
DAV:   7    -0.123406457400E+04   -0.29503E+00   -0.33389E+01 22496   0.136E+01    0.632E+01
DAV:   8    -0.123389037114E+04    0.17420E+00   -0.58574E+00 23120   0.523E+00    0.556E+01
DAV:   9    -0.123390661136E+04   -0.16240E-01   -0.12684E+01 24552   0.102E+01    0.316E+01
DAV:  10    -0.122548529899E+04    0.84213E+01   -0.28448E+01 24720   0.115E+01    0.279E+01
DAV:  11    -0.122793602078E+04   -0.24507E+01   -0.96980E+00 23592   0.913E+00    0.250E+01
DAV:  12    -0.122710223981E+04    0.83378E+00   -0.16651E+00 21072   0.350E+00    0.276E+01
DAV:  13    -0.122802752625E+04   -0.92529E+00   -0.57619E-01 23920   0.244E+00    0.297E+01
DAV:  14    -0.122557720834E+04    0.24503E+01   -0.72008E+00 24488   0.736E+00    0.127E+01
DAV:  15    -0.122559870682E+04   -0.21498E-01   -0.25229E+00 22848   0.388E+00    0.114E+01
DAV:  16    -0.122566221179E+04   -0.63505E-01   -0.45569E-01 22216   0.225E+00    0.102E+01
DAV:  17    -0.122540882367E+04    0.25339E+00   -0.41322E-01 24584   0.171E+00    0.770E+00
DAV:  18    -0.122541786850E+04   -0.90448E-02   -0.21386E-01 23840   0.105E+00    0.504E+00
DAV:  19    -0.122540507699E+04    0.12792E-01   -0.77525E-02 23528   0.878E-01    0.410E+00
DAV:  20    -0.122538434272E+04    0.20734E-01   -0.59408E-02 24776   0.700E-01    0.357E+00
DAV:  21    -0.122538695417E+04   -0.26115E-02   -0.10148E-02 20616   0.253E-01    0.345E+00
DAV:  22    -0.122538738631E+04   -0.43214E-03   -0.23684E-03 24136   0.135E-01    0.335E+00
DAV:  23    -0.122538299064E+04    0.43957E-02   -0.53318E-03 24392   0.185E-01    0.274E+00
DAV:  24    -0.122537855436E+04    0.44363E-02   -0.15022E-02 24176   0.341E-01    0.145E+00
DAV:  25    -0.122537816947E+04    0.38489E-03   -0.97372E-03 23680   0.246E-01    0.109E+00
DAV:  26    -0.122537826124E+04   -0.91772E-04   -0.22067E-03 23728   0.139E-01    0.108E+00
DAV:  27    -0.122537841254E+04   -0.15129E-03   -0.13004E-03 23272   0.816E-02    0.928E-01
DAV:  28    -0.122537829992E+04    0.11262E-03   -0.52343E-04 22232   0.606E-02    0.702E-01
DAV:  29    -0.122537820734E+04    0.92579E-04   -0.40351E-04 23152   0.662E-02    0.551E-01
DAV:  30    -0.122537804793E+04    0.15941E-03   -0.17170E-04 20200   0.396E-02    0.390E-01
DAV:  31    -0.122537812066E+04   -0.72733E-04   -0.58392E-05 15392   0.230E-02    0.369E-01
DAV:  32    -0.122537808623E+04    0.34432E-04   -0.85069E-06  9688   0.114E-02    0.360E-01
DAV:  33    -0.122537811314E+04   -0.26913E-04   -0.27267E-06  9200   0.730E-03    0.364E-01
DAV:  34    -0.122537793160E+04    0.18154E-03   -0.86285E-05 16352   0.245E-02    0.317E-01
DAV:  35    -0.122537764701E+04    0.28459E-03   -0.39391E-04 19808   0.454E-02    0.205E-01
DAV:  36    -0.122537769032E+04   -0.43305E-04   -0.70044E-05 15288   0.288E-02    0.180E-01
DAV:  37    -0.122537765283E+04    0.37491E-04   -0.15228E-05  9680   0.159E-02    0.167E-01
DAV:  38    -0.122537764388E+04    0.89456E-05   -0.26770E-05 11872   0.944E-03
   1 F= -.12253776E+04 E0= -.12253203E+04  d E =-.114705E+00
```

This is critic2's table, with the atoms in order of atomic number. Volumes are in bohr³, each of 0.14818 Å³. The last column has the valence electrons in each basin, and the columns cp, ncp and mult, which label the sites, aren't used. Nor are Pop and Lap, the sums of the whole density and its Laplacian, which the cusps spoil.

```
* Integrated atomic properties
# Integrable properties 1 to 4
# Id   cp   ncp   Name  Z   mult     Volume            Pop             Lap          electrons
  1    1    1      Sr   38  --   1.21278111E+02  3.51580659E+01  7.10149671E-03  8.73512473E+00
  2    2    2      Sr   38  --   1.21828986E+02  3.51771722E+01 -3.51935367E-01  8.73319750E+00
  3    3    3      Sr   38  --   1.21979312E+02  3.51140870E+01 -1.75223277E-01  8.73429342E+00
  4    4    4      Sr   38  --   1.22570113E+02  3.51002477E+01  5.99103578E-02  8.73238664E+00
  5    5    5      Nb   41  --   1.07047323E+02  3.95063223E+01 -2.98516867E+00  1.25509781E+01
  6    6    6      Nb   41  --   1.01046036E+02  3.85226759E+01 -1.74056065E-01  1.21332410E+01
  7    7    7      Nb   41  --   9.68486152E+01  3.97187526E+01  1.27132721E-01  1.19246456E+01
  8    8    8      Nb   41  --   1.09892115E+02  3.92566066E+01  1.91803637E+00  1.27777163E+01
  9    9    9      Nb   41  --   1.02800912E+02  5.21134533E+01  9.83318839E-01  1.22746081E+01
  10   10   10     Nb   41  --   1.07094375E+02  4.47800942E+01  4.13298520E-01  1.25523236E+01
  11   11   11     Nb   41  --   1.03143153E+02  3.85464784E+01 -1.67151771E-01  1.21799675E+01
  12   12   12     Nb   41  --   9.70719844E+01  3.85383145E+01  4.15856125E-01  1.19277941E+01
  13   13   13     Nb   41  --   1.02688098E+02  5.12164982E+01  1.08131318E+00  1.22710220E+01
  14   14   14     Nb   41  --   1.11851998E+02  3.91786464E+01  4.85060315E-02  1.28013050E+01
  15   15   15     Nb   41  --   1.10471193E+02  4.23670834E+01  4.83138759E-01  1.25518314E+01
  16   16   16     Nb   41  --   1.00686851E+02  3.85173602E+01 -1.34188125E-01  1.21350487E+01
  17   17   17     Nb   41  --   9.38821435E+01  3.96733139E+01  4.08130174E-01  1.18366813E+01
  18   18   18     Nb   41  --   1.09824414E+02  3.96709290E+01  1.45436076E+00  1.27761730E+01
  19   19   19     Nb   41  --   1.01456964E+02  3.86246636E+01  5.75863580E-01  1.22456010E+01
  20   20   20     Nb   41  --   1.10674297E+02  4.18779114E+01  1.56738460E+00  1.25575075E+01
  21   21   21     Nb   41  --   1.02775047E+02  3.87568461E+01 -2.03819885E-01  1.21818083E+01
  22   22   22     Nb   41  --   9.39940917E+01  3.85245821E+01 -2.63433219E-01  1.18365953E+01
  23   23   23     Nb   41  --   1.01370899E+02  3.89080525E+01  6.50373121E-01  1.22434790E+01
  24   24   24     Nb   41  --   1.11813159E+02  3.91458709E+01  7.42538119E-01  1.27996738E+01
  25   25   25     Pt   78  --   1.73800239E+02  8.13169250E+01 -6.43047376E-01  1.95234457E+01
  26   26   26     Pt   78  --   1.72819966E+02  7.58215889E+01  5.81044619E-01  1.95332111E+01
  27   27   27     Pt   78  --   1.47605574E+02  7.34356032E+01 -1.81412852E+00  1.96928645E+01
  28   28   28     Pt   78  --   1.73708778E+02  7.59190002E+01  1.95420798E-01  1.95282502E+01
  29   29   29     Pt   78  --   1.70344670E+02  8.47785565E+01 -7.55344348E-01  1.93857059E+01
  30   30   30     Pt   78  --   1.43851798E+02  7.97330546E+01 -5.11508891E+00  1.95948079E+01
  31   31   31     Pt   78  --   1.73948344E+02  7.48479541E+01 -3.04063878E-01  1.95200903E+01
  32   32   32     Pt   78  --   1.72723028E+02  7.44353961E+01  9.40676493E-01  1.95316281E+01
  33   33   33     Pt   78  --   1.47650734E+02  7.41647017E+01 -3.76675818E-02  1.96947966E+01
  34   34   34     Pt   78  --   1.73826980E+02  7.74092788E+01  1.44241347E+00  1.95241926E+01
  35   35   35     Pt   78  --   1.70219483E+02  8.21653417E+01  1.09130630E+00  1.93822392E+01
  36   36   36     Pt   78  --   1.43868219E+02  7.98932448E+01 -2.06280744E+00  1.95957669E+01
------------------------------------------------------------------------------------------------
  Sum                            4.52845800E+03  1.89191467E+03  3.77031739E-13  5.16000002E+02
```

critic2 took 6.8 s, reading the grids included, with 16 threads (AMD EPYC).

The basins hold 516.000 of the cell's 516 valence electrons, and fill 671.05 of its 671.05 Å³. An atom's charge is the valence count that the calculation gives it, less the electrons N in its basin. Its radius is that of a sphere of the basin's volume.

| Site | Atoms | Fractional position | Valence | N | Charge (e) | Volume (Å³) | Radius (Å) |
| --- | --- | --- | --- | --- | --- | --- | --- |
| Sr1 | 1 | 0.774 0.277 0.890 | 10 | 8.735 | +1.265 | 17.97 | 1.62 |
| Sr2 | 1 | 0.279 0.277 0.890 | 10 | 8.733 | +1.267 | 18.05 | 1.63 |
| Sr3 | 1 | 0.777 0.777 0.890 | 10 | 8.734 | +1.266 | 18.08 | 1.63 |
| Sr4 | 1 | 0.276 0.777 0.890 | 10 | 8.732 | +1.268 | 18.16 | 1.63 |
| Nb1 | 1 | 0.120 0.114 0.542 | 13 | 12.551 | +0.449 | 15.86 | 1.56 |
| Nb2 | 1 | 0.837 0.336 0.647 | 13 | 12.133 | +0.867 | 14.97 | 1.53 |
| Nb3 | 1 | 0.219 0.216 0.135 | 13 | 11.925 | +1.075 | 14.35 | 1.51 |
| Nb4 | 1 | 0.940 0.442 0.236 | 13 | 12.778 | +0.222 | 16.28 | 1.57 |
| Nb5 | 1 | 0.178 0.167 0.330 | 13 | 12.275 | +0.725 | 15.23 | 1.54 |
| Nb6 | 1 | 0.607 0.114 0.542 | 13 | 12.552 | +0.448 | 15.87 | 1.56 |
| Nb7 | 1 | 0.336 0.339 0.653 | 13 | 12.180 | +0.820 | 15.28 | 1.54 |
| Nb8 | 1 | 0.712 0.216 0.134 | 13 | 11.928 | +1.072 | 14.38 | 1.51 |
| Nb9 | 1 | 0.655 0.167 0.330 | 13 | 12.271 | +0.729 | 15.22 | 1.54 |
| Nb10 | 1 | 0.389 0.389 0.440 | 13 | 12.801 | +0.199 | 16.57 | 1.58 |
| Nb11 | 1 | 0.112 0.615 0.537 | 13 | 12.552 | +0.448 | 16.37 | 1.58 |
| Nb12 | 1 | 0.837 0.840 0.647 | 13 | 12.135 | +0.865 | 14.92 | 1.53 |
| Nb13 | 1 | 0.210 0.718 0.126 | 13 | 11.837 | +1.163 | 13.91 | 1.49 |
| Nb14 | 1 | 0.940 0.940 0.236 | 13 | 12.776 | +0.224 | 16.27 | 1.57 |
| Nb15 | 1 | 0.151 0.665 0.340 | 13 | 12.246 | +0.754 | 15.03 | 1.53 |
| Nb16 | 1 | 0.618 0.615 0.537 | 13 | 12.557 | +0.443 | 16.40 | 1.58 |
| Nb17 | 1 | 0.336 0.834 0.652 | 13 | 12.182 | +0.818 | 15.23 | 1.54 |
| Nb18 | 1 | 0.725 0.718 0.126 | 13 | 11.837 | +1.163 | 13.93 | 1.49 |
| Nb19 | 1 | 0.677 0.665 0.340 | 13 | 12.243 | +0.757 | 15.02 | 1.53 |
| Nb20 | 1 | 0.389 0.890 0.440 | 13 | 12.800 | +0.200 | 16.57 | 1.58 |
| Pt1 | 1 | 0.062 0.064 0.739 | 18 | 19.523 | -1.523 | 25.75 | 1.83 |
| Pt2 | 1 | 0.989 0.475 0.039 | 18 | 19.533 | -1.533 | 25.61 | 1.83 |
| Pt3 | 1 | 0.889 0.359 0.440 | 18 | 19.693 | -1.693 | 21.87 | 1.73 |
| Pt4 | 1 | 0.566 0.063 0.739 | 18 | 19.528 | -1.528 | 25.74 | 1.83 |
| Pt5 | 1 | 0.489 0.492 0.041 | 18 | 19.386 | -1.386 | 25.24 | 1.82 |
| Pt6 | 1 | 0.440 0.477 0.237 | 18 | 19.595 | -1.595 | 21.32 | 1.72 |
| Pt7 | 1 | 0.057 0.566 0.738 | 18 | 19.520 | -1.520 | 25.78 | 1.83 |
| Pt8 | 1 | 0.990 0.004 0.039 | 18 | 19.532 | -1.532 | 25.59 | 1.83 |
| Pt9 | 1 | 0.889 0.920 0.440 | 18 | 19.695 | -1.695 | 21.88 | 1.74 |
| Pt10 | 1 | 0.572 0.567 0.738 | 18 | 19.524 | -1.524 | 25.76 | 1.83 |
| Pt11 | 1 | 0.488 0.987 0.041 | 18 | 19.382 | -1.382 | 25.22 | 1.82 |
| Pt12 | 1 | 0.440 0.904 0.236 | 18 | 19.596 | -1.596 | 21.32 | 1.72 |

For an error bar the charges were found again in r²SCAN with lighter settings: 500 eV, a 4×4×2 mesh, a grid of 80×80×192 points and no rVV10.

```
* Integrated atomic properties
# Integrable properties 1 to 4
# Id   cp   ncp   Name  Z   mult     Volume            Pop             Lap          electrons
  1    1    1      Sr   38  --   1.21130334E+02  5.51212046E+01 -7.61842821E+00  8.73177879E+00
  2    2    2      Sr   38  --   1.21673056E+02  3.66078559E+01  1.49870822E-01  8.73008242E+00
  3    3    3      Sr   38  --   1.21838765E+02  4.27468263E+01 -1.46699231E+00  8.73120726E+00
  4    4    4      Sr   38  --   1.22423392E+02  4.83551358E+01 -6.45021422E+00  8.72955089E+00
  5    5    5      Nb   41  --   1.07274994E+02  3.95778022E+01  2.70145735E+00  1.25592820E+01
  6    6    6      Nb   41  --   1.01232271E+02  4.10222848E+01  4.13733572E-01  1.21349153E+01
  7    7    7      Nb   41  --   9.71500682E+01  3.82048291E+01  2.21217546E-01  1.19301313E+01
  8    8    8      Nb   41  --   1.10141939E+02  3.90832959E+01  7.66727746E-01  1.27865429E+01
  9    9    9      Nb   41  --   1.03071934E+02  3.84760088E+01  9.54503277E-01  1.22841611E+01
  10   10   10     Nb   41  --   1.07315893E+02  3.91623105E+01  2.24798528E+00  1.25603067E+01
  11   11   11     Nb   41  --   1.03340093E+02  3.96294856E+01  3.90711994E-01  1.21814382E+01
  12   12   12     Nb   41  --   9.73581970E+01  3.95004348E+01 -2.40286862E-01  1.19327404E+01
  13   13   13     Nb   41  --   1.02959034E+02  3.83767355E+01 -7.53842642E-02  1.22804416E+01
  14   14   14     Nb   41  --   1.12026289E+02  3.92909118E+01  5.88933153E-01  1.28063839E+01
  15   15   15     Nb   41  --   1.10816038E+02  4.49028763E+01 -1.26903791E+00  1.25636362E+01
  16   16   16     Nb   41  --   1.00857351E+02  4.57395952E+01 -8.07760319E-01  1.21364237E+01
  17   17   17     Nb   41  --   9.41058105E+01  3.80772004E+01  6.51486336E-01  1.18389977E+01
  18   18   18     Nb   41  --   1.10085692E+02  3.93976003E+01 -2.64926400E-02  1.27853933E+01
  19   19   19     Nb   41  --   1.01706675E+02  4.08585658E+01 -4.21700869E-01  1.22540931E+01
  20   20   20     Nb   41  --   1.11015319E+02  3.90658686E+01  9.59950313E-03  1.25693487E+01
  21   21   21     Nb   41  --   1.02973442E+02  4.02244900E+01  2.42995849E+00  1.21835580E+01
  22   22   22     Nb   41  --   9.42296135E+01  3.82067177E+01  1.50988140E+00  1.18394689E+01
  23   23   23     Nb   41  --   1.01627404E+02  3.94820608E+01  2.13687275E-01  1.22521138E+01
  24   24   24     Nb   41  --   1.11987886E+02  3.92003146E+01 -5.77566203E-01  1.28047078E+01
  25   25   25     Pt   78  --   1.73585656E+02  9.73809330E+01 -5.87864393E+00  1.95190144E+01
  26   26   26     Pt   78  --   1.72597973E+02  7.54765492E+01  2.49248819E+00  1.95301538E+01
  27   27   27     Pt   78  --   1.46869342E+02  7.35489396E+01 -7.47165753E-01  1.96691009E+01
  28   28   28     Pt   78  --   1.73491851E+02  8.58040469E+01  3.12264179E+00  1.95237276E+01
  29   29   29     Pt   78  --   1.70192232E+02  8.03297844E+01  2.42765048E+00  1.93834183E+01
  30   30   30     Pt   78  --   1.43291427E+02  7.45158954E+01  1.73227190E+00  1.95762331E+01
  31   31   31     Pt   78  --   1.73738565E+02  7.27805786E+01  2.85816924E+00  1.95161529E+01
  32   32   32     Pt   78  --   1.72510550E+02  7.27571834E+01  7.78117296E+00  1.95290820E+01
  33   33   33     Pt   78  --   1.46895649E+02  7.28863604E+01 -4.85564587E-01  1.96703315E+01
  34   34   34     Pt   78  --   1.73586810E+02  7.36306639E+01  3.03254164E+00  1.95191544E+01
  35   35   35     Pt   78  --   1.70051387E+02  1.55907685E+02 -1.85175112E+01  1.93798551E+01
  36   36   36     Pt   78  --   1.43305072E+02  7.29011103E+01  7.88605932E+00  1.95770719E+01
------------------------------------------------------------------------------------------------
  Sum                            4.52845800E+03  1.98823014E+03 -4.64517314E-13  5.15999999E+02
```

critic2 took 7.5 s, reading the grids included, with 16 threads (AMD EPYC).

The error bar is the size of the change in each element's mean. It covers the settings, but neither the functional nor the choice of how to divide space.

| Element | First run (e) | Lighter settings (e) | ± |
| --- | --- | --- | --- |
| Sr | +1.266 | +1.269 | 0.003 |
| Nb | +0.672 | +0.666 | 0.006 |
| Pt | -1.542 | -1.533 | 0.009 |

Hirshfeld's rule divides space otherwise. It shares the density at each point among the atoms in proportion to their free, neutral densities, and usually gives smaller charges. Here it was applied to the smooth valence density of the first run.

```
* Integrated atomic properties
# Integrable properties 1 to 4
# Id   cp   ncp   Name  Z   mult     Volume            Pop             Lap          electrons
  1    1    1      Sr   38  --   1.76385622E+02  3.64148554E+01  2.14471764E+00  9.97794817E+00
  2    2    2      Sr   38  --   1.77048586E+02  3.64300690E+01  2.12443035E+00  9.97240618E+00
  3    3    3      Sr   38  --   1.77171646E+02  3.63662266E+01  2.11409773E+00  9.97283269E+00
  4    4    4      Sr   38  --   1.77851474E+02  3.63481348E+01  2.09109379E+00  9.96695650E+00
  5    5    5      Nb   41  --   1.16812456E+02  3.99506742E+01  7.76220137E-01  1.29873688E+01
  6    6    6      Nb   41  --   1.19730308E+02  3.92749248E+01  1.36338249E+00  1.28717966E+01
  7    7    7      Nb   41  --   1.19847730E+02  4.06467961E+01  1.63702235E+00  1.28364695E+01
  8    8    8      Nb   41  --   1.17163461E+02  3.95636123E+01  5.54775534E-01  1.30793731E+01
  9    9    9      Nb   41  --   1.18006012E+02  5.27761900E+01  1.03736741E+00  1.29275557E+01
  10   10   10     Nb   41  --   1.16827320E+02  4.52232718E+01  7.75314563E-01  1.29875491E+01
  11   11   11     Nb   41  --   1.20865123E+02  3.92456225E+01  1.25185660E+00  1.28662233E+01
  12   12   12     Nb   41  --   1.19985022E+02  3.94628932E+01  1.63103991E+00  1.28362072E+01
  13   13   13     Nb   41  --   1.18028231E+02  5.18827966E+01  1.03629708E+00  1.29275369E+01
  14   14   14     Nb   41  --   1.18205242E+02  3.94374932E+01  4.01375628E-01  1.30564662E+01
  15   15   15     Nb   41  --   1.20805735E+02  4.27963381E+01  6.58125502E-01  1.29751012E+01
  16   16   16     Nb   41  --   1.19246624E+02  3.92696809E+01  1.36926445E+00  1.28735624E+01
  17   17   17     Nb   41  --   1.18095726E+02  4.06756862E+01  1.77417763E+00  1.28208635E+01
  18   18   18     Nb   41  --   1.17152075E+02  3.99797084E+01  5.58491196E-01  1.30796031E+01
  19   19   19     Nb   41  --   1.16978231E+02  3.93102052E+01  1.06696984E+00  1.29207687E+01
  20   20   20     Nb   41  --   1.20818319E+02  4.23015318E+01  6.56564110E-01  1.29751435E+01
  21   21   21     Nb   41  --   1.20370896E+02  3.94557657E+01  1.26461854E+00  1.28677258E+01
  22   22   22     Nb   41  --   1.18232953E+02  3.95267475E+01  1.76766584E+00  1.28206300E+01
  23   23   23     Nb   41  --   1.16981073E+02  3.95957594E+01  1.07414176E+00  1.29208153E+01
  24   24   24     Nb   41  --   1.18206884E+02  3.94061239E+01  3.99491558E-01  1.30562413E+01
  25   25   25     Pt   78  --   1.26261620E+02  7.98968152E+01 -2.46334797E+00  1.81242544E+01
  26   26   26     Pt   78  --   1.25859373E+02  7.43975036E+01 -2.46175696E+00  1.81305271E+01
  27   27   27     Pt   78  --   1.09877672E+02  7.18100187E+01 -2.60473654E+00  1.80922495E+01
  28   28   28     Pt   78  --   1.26130390E+02  7.44956245E+01 -2.46738717E+00  1.81258054E+01
  29   29   29     Pt   78  --   1.26423477E+02  8.35001370E+01 -2.30696562E+00  1.81270587E+01
  30   30   30     Pt   78  --   1.09292181E+02  7.82276378E+01 -2.46283441E+00  1.81128913E+01
  31   31   31     Pt   78  --   1.26254086E+02  7.34304867E+01 -2.46100362E+00  1.81235139E+01
  32   32   32     Pt   78  --   1.25865160E+02  7.30125203E+01 -2.46003000E+00  1.81301578E+01
  33   33   33     Pt   78  --   1.09873509E+02  7.25371957E+01 -2.60628735E+00  1.80922531E+01
  34   34   34     Pt   78  --   1.26118201E+02  7.59890284E+01 -2.46582370E+00  1.81248558E+01
  35   35   35     Pt   78  --   1.26414349E+02  8.08899289E+01 -2.30573242E+00  1.81265966E+01
  36   36   36     Pt   78  --   1.09271238E+02  7.83866693E+01 -2.46259587E+00  1.81126934E+01
------------------------------------------------------------------------------------------------
  Sum                            4.52845800E+03  1.89191467E+03 -2.79718471E-10  5.16000002E+02
```

critic2 took 19.2 s, reading the grids included, with 16 threads (AMD EPYC).

| Element | Valence | Mean N | Hirshfeld charge (e) | Bader charge (e) |
| --- | --- | --- | --- | --- |
| Sr | 10 | 9.973 | +0.027 | +1.266 |
| Nb | 13 | 12.934 | +0.066 | +0.672 |
| Pt | 18 | 18.119 | -0.119 | -1.542 |

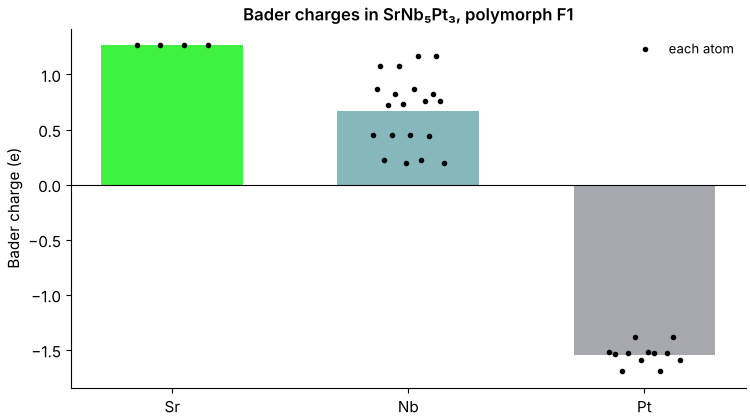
The Bader charge of each atom (dots) and each element's mean (bars).

Neighbours are pairs with no third atom in the sphere that they span, and within 1.2 times either atom's nearest distance, with each distance scaled by the two covalent radii. A contact with under a fifth of the density of the densest one between the same elements is left out, as is one whose line dips twice. Along each pair's straight line the density of all electrons was interpolated, and its least value found. That lies close to the bond critical point of an unbent bond. It is low where closed shells touch, and higher where electrons are shared. Its place divides the distance into two radii.

| Pair | Distance (Å) | In the cell | Least density (e/Å³) | First radius (Å) | Second radius (Å) |
| --- | --- | --- | --- | --- | --- |
| Pt12–Pt6 | 2.857 | 1 | 0.347 | 1.43 | 1.43 |
| Pt3–Pt9 | 2.932 | 1 | 0.315 | 1.47 | 1.47 |
| Nb13–Pt11 | 2.691 | 1 | 0.409 | 1.26 | 1.43 |
| Nb13–Pt5 | 2.692 | 1 | 0.408 | 1.27 | 1.43 |
| Nb17–Pt10 | 2.692 | 1 | 0.410 | 1.27 | 1.43 |
| Nb18–Pt11 | 2.692 | 1 | 0.408 | 1.27 | 1.43 |
| Nb18–Pt5 | 2.693 | 1 | 0.408 | 1.27 | 1.43 |
| Nb7–Pt7 | 2.695 | 1 | 0.408 | 1.27 | 1.43 |
| Nb12–Pt10 | 2.695 | 1 | 0.405 | 1.27 | 1.43 |
| Nb17–Pt7 | 2.695 | 1 | 0.408 | 1.27 | 1.43 |
| Nb2–Pt7 | 2.697 | 1 | 0.404 | 1.27 | 1.43 |
| Nb12–Pt7 | 2.697 | 1 | 0.404 | 1.27 | 1.43 |
| Nb17–Pt4 | 2.698 | 1 | 0.404 | 1.27 | 1.43 |
| Nb17–Pt1 | 2.699 | 1 | 0.403 | 1.27 | 1.43 |
| Nb7–Pt10 | 2.700 | 1 | 0.405 | 1.27 | 1.43 |
| Nb7–Pt1 | 2.701 | 1 | 0.403 | 1.27 | 1.43 |
| Nb2–Pt10 | 2.703 | 1 | 0.400 | 1.27 | 1.43 |
| Nb7–Pt4 | 2.706 | 1 | 0.399 | 1.27 | 1.43 |
| Nb12–Pt4 | 2.710 | 1 | 0.395 | 1.27 | 1.44 |
| Nb2–Pt1 | 2.711 | 1 | 0.394 | 1.27 | 1.44 |
| Nb3–Pt8 | 2.711 | 1 | 0.388 | 1.27 | 1.44 |
| Nb8–Pt2 | 2.711 | 1 | 0.388 | 1.27 | 1.44 |
| Nb3–Pt2 | 2.712 | 1 | 0.387 | 1.27 | 1.44 |
| Nb12–Pt1 | 2.712 | 1 | 0.394 | 1.27 | 1.44 |
| Nb8–Pt8 | 2.713 | 1 | 0.386 | 1.28 | 1.44 |
| Nb2–Pt4 | 2.716 | 1 | 0.391 | 1.28 | 1.44 |
| Nb1–Pt3 | 2.718 | 1 | 0.386 | 1.28 | 1.44 |
| Nb6–Pt3 | 2.718 | 1 | 0.386 | 1.28 | 1.44 |
| Nb1–Pt9 | 2.719 | 1 | 0.385 | 1.28 | 1.44 |
| Nb6–Pt9 | 2.719 | 1 | 0.385 | 1.28 | 1.44 |
| Nb13–Pt8 | 2.721 | 1 | 0.383 | 1.28 | 1.44 |
| Nb13–Pt2 | 2.724 | 1 | 0.381 | 1.28 | 1.44 |
| Nb18–Pt2 | 2.725 | 1 | 0.380 | 1.28 | 1.44 |
| Nb18–Pt8 | 2.725 | 1 | 0.380 | 1.28 | 1.44 |
| Nb3–Pt11 | 2.734 | 1 | 0.378 | 1.28 | 1.45 |
| Nb3–Pt5 | 2.735 | 1 | 0.377 | 1.29 | 1.45 |
| Nb8–Pt11 | 2.735 | 1 | 0.377 | 1.29 | 1.45 |
| Nb8–Pt5 | 2.736 | 1 | 0.377 | 1.29 | 1.45 |
| Nb15–Pt6 | 2.739 | 1 | 0.365 | 1.29 | 1.45 |
| Nb15–Pt12 | 2.739 | 1 | 0.365 | 1.29 | 1.45 |
| Nb19–Pt12 | 2.739 | 1 | 0.364 | 1.29 | 1.45 |
| Nb19–Pt6 | 2.739 | 1 | 0.365 | 1.29 | 1.45 |
| Nb13–Pt6 | 2.781 | 1 | 0.347 | 1.31 | 1.47 |
| Nb13–Pt12 | 2.782 | 1 | 0.347 | 1.31 | 1.47 |
| Nb18–Pt6 | 2.783 | 1 | 0.346 | 1.31 | 1.47 |
| Nb18–Pt12 | 2.783 | 1 | 0.346 | 1.31 | 1.47 |
| Nb5–Pt9 | 2.819 | 1 | 0.316 | 1.30 | 1.52 |
| Nb5–Pt3 | 2.820 | 1 | 0.316 | 1.30 | 1.52 |
| Nb9–Pt3 | 2.821 | 1 | 0.315 | 1.30 | 1.52 |
| Nb9–Pt9 | 2.821 | 1 | 0.316 | 1.30 | 1.52 |
| Nb9–Pt12 | 2.851 | 1 | 0.300 | 1.31 | 1.54 |
| Nb9–Pt6 | 2.851 | 1 | 0.300 | 1.31 | 1.54 |
| Nb5–Pt12 | 2.852 | 1 | 0.300 | 1.31 | 1.54 |
| Nb5–Pt6 | 2.853 | 1 | 0.300 | 1.31 | 1.54 |
| Nb15–Pt3 | 2.881 | 1 | 0.288 | 1.33 | 1.56 |
| Nb15–Pt9 | 2.881 | 1 | 0.288 | 1.33 | 1.56 |
| Nb19–Pt9 | 2.881 | 1 | 0.288 | 1.33 | 1.56 |
| Nb19–Pt3 | 2.881 | 1 | 0.288 | 1.33 | 1.56 |
| Nb11–Pt3 | 2.885 | 1 | 0.294 | 1.36 | 1.53 |
| Nb16–Pt3 | 2.885 | 1 | 0.293 | 1.36 | 1.53 |
| Nb11–Pt9 | 2.888 | 1 | 0.292 | 1.36 | 1.53 |
| Nb16–Pt9 | 2.888 | 1 | 0.292 | 1.36 | 1.53 |
| Nb3–Pt12 | 2.951 | 1 | 0.261 | 1.36 | 1.59 |
| Nb3–Pt6 | 2.951 | 1 | 0.261 | 1.36 | 1.59 |
| Nb8–Pt12 | 2.954 | 1 | 0.260 | 1.36 | 1.60 |
| Nb8–Pt6 | 2.954 | 1 | 0.260 | 1.36 | 1.60 |
| Nb1–Pt1 | 3.073 | 1 | 0.239 | 1.41 | 1.66 |
| Nb6–Pt4 | 3.075 | 1 | 0.238 | 1.41 | 1.66 |
| Nb14–Pt8 | 3.075 | 1 | 0.231 | 1.38 | 1.69 |
| Nb4–Pt2 | 3.077 | 1 | 0.231 | 1.38 | 1.69 |
| Nb11–Pt7 | 3.135 | 1 | 0.225 | 1.44 | 1.69 |
| Nb16–Pt10 | 3.137 | 1 | 0.225 | 1.44 | 1.69 |
| Nb20–Pt12 | 3.183 | 1 | 0.213 | 1.43 | 1.75 |
| Nb10–Pt6 | 3.184 | 1 | 0.213 | 1.43 | 1.75 |
| Nb4–Pt3 | 3.192 | 1 | 0.215 | 1.44 | 1.76 |
| Nb14–Pt9 | 3.193 | 1 | 0.215 | 1.44 | 1.76 |
| Nb10–Pt3 | 3.221 | 1 | 0.211 | 1.45 | 1.77 |
| Nb10–Pt3 | 3.222 | 1 | 0.211 | 1.45 | 1.77 |
| Nb20–Pt9 | 3.222 | 2 | 0.211 | 1.45 | 1.77 |
| Nb4–Pt6 | 3.223 | 1 | 0.208 | 1.45 | 1.77 |
| Nb14–Pt12 | 3.224 | 2 | 0.208 | 1.45 | 1.77 |
| Nb4–Pt6 | 3.225 | 1 | 0.208 | 1.45 | 1.77 |
| Nb12–Pt9 | 3.226 | 1 | 0.220 | 1.45 | 1.77 |
| Nb2–Pt3 | 3.239 | 1 | 0.218 | 1.46 | 1.78 |
| Nb14–Nb19 | 2.776 | 1 | 0.339 | 1.39 | 1.39 |
| Nb14–Nb15 | 2.776 | 1 | 0.339 | 1.39 | 1.39 |
| Nb15–Nb4 | 2.776 | 1 | 0.339 | 1.39 | 1.39 |
| Nb19–Nb4 | 2.776 | 1 | 0.339 | 1.39 | 1.39 |
| Nb10–Nb11 | 2.781 | 1 | 0.342 | 1.39 | 1.39 |
| Nb10–Nb16 | 2.782 | 1 | 0.342 | 1.39 | 1.39 |
| Nb11–Nb20 | 2.783 | 1 | 0.341 | 1.39 | 1.39 |
| Nb1–Nb10 | 2.784 | 1 | 0.334 | 1.39 | 1.39 |
| Nb10–Nb6 | 2.784 | 1 | 0.334 | 1.39 | 1.39 |
| Nb16–Nb20 | 2.784 | 1 | 0.341 | 1.39 | 1.39 |
| Nb1–Nb20 | 2.786 | 1 | 0.333 | 1.39 | 1.39 |
| Nb20–Nb6 | 2.787 | 1 | 0.332 | 1.39 | 1.39 |
| Nb14–Nb5 | 2.789 | 1 | 0.330 | 1.39 | 1.39 |
| Nb14–Nb9 | 2.789 | 1 | 0.330 | 1.39 | 1.39 |
| Nb4–Nb9 | 2.790 | 1 | 0.330 | 1.40 | 1.40 |
| Nb4–Nb5 | 2.790 | 1 | 0.330 | 1.40 | 1.40 |
| Nb3–Nb4 | 2.826 | 1 | 0.314 | 1.38 | 1.44 |
| Nb14–Nb3 | 2.827 | 1 | 0.314 | 1.44 | 1.39 |
| Nb14–Nb8 | 2.827 | 1 | 0.314 | 1.44 | 1.39 |
| Nb4–Nb8 | 2.828 | 1 | 0.313 | 1.44 | 1.39 |
| Nb20–Nb9 | 2.844 | 1 | 0.300 | 1.42 | 1.42 |
| Nb10–Nb5 | 2.845 | 1 | 0.299 | 1.42 | 1.42 |
| Nb10–Nb9 | 2.845 | 1 | 0.300 | 1.42 | 1.42 |
| Nb20–Nb5 | 2.845 | 1 | 0.300 | 1.42 | 1.42 |
| Nb15–Nb20 | 2.849 | 1 | 0.296 | 1.42 | 1.42 |
| Nb19–Nb20 | 2.849 | 1 | 0.296 | 1.42 | 1.42 |
| Nb10–Nb15 | 2.850 | 1 | 0.295 | 1.43 | 1.43 |
| Nb10–Nb19 | 2.850 | 1 | 0.295 | 1.43 | 1.43 |
| Nb13–Nb4 | 2.853 | 1 | 0.298 | 1.40 | 1.46 |
| Nb13–Nb14 | 2.853 | 1 | 0.298 | 1.40 | 1.46 |
| Nb14–Nb18 | 2.853 | 1 | 0.298 | 1.46 | 1.40 |
| Nb18–Nb4 | 2.854 | 1 | 0.297 | 1.40 | 1.46 |
| Nb1–Nb12 | 2.857 | 1 | 0.290 | 1.46 | 1.40 |
| Nb12–Nb6 | 2.858 | 1 | 0.290 | 1.40 | 1.46 |
| Nb2–Nb6 | 2.862 | 1 | 0.289 | 1.40 | 1.46 |
| Nb1–Nb2 | 2.864 | 1 | 0.288 | 1.46 | 1.40 |
| Nb1–Nb17 | 2.873 | 1 | 0.271 | 1.44 | 1.44 |
| Nb17–Nb6 | 2.874 | 1 | 0.271 | 1.44 | 1.44 |
| Nb6–Nb7 | 2.877 | 1 | 0.270 | 1.44 | 1.44 |
| Nb1–Nb7 | 2.879 | 1 | 0.269 | 1.44 | 1.44 |
| Nb11–Nb12 | 2.879 | 1 | 0.287 | 1.47 | 1.41 |
| Nb12–Nb16 | 2.879 | 1 | 0.287 | 1.41 | 1.47 |
| Nb16–Nb2 | 2.884 | 1 | 0.285 | 1.47 | 1.41 |
| Nb11–Nb2 | 2.886 | 1 | 0.285 | 1.44 | 1.44 |
| Nb11–Nb17 | 2.934 | 1 | 0.253 | 1.47 | 1.47 |
| Nb16–Nb17 | 2.935 | 1 | 0.252 | 1.47 | 1.47 |
| Nb16–Nb7 | 2.939 | 1 | 0.251 | 1.47 | 1.47 |
| Nb11–Nb7 | 2.940 | 1 | 0.251 | 1.47 | 1.47 |
| Nb15–Nb19 | 3.043 | 1 | 0.247 | 1.52 | 1.52 |
| Nb3–Nb5 | 3.046 | 1 | 0.253 | 1.55 | 1.49 |
| Nb8–Nb9 | 3.049 | 1 | 0.252 | 1.55 | 1.49 |
| Nb5–Nb9 | 3.065 | 1 | 0.230 | 1.53 | 1.53 |
| Nb11–Nb15 | 3.078 | 1 | 0.222 | 1.54 | 1.54 |
| Nb16–Nb19 | 3.079 | 1 | 0.221 | 1.54 | 1.54 |
| Nb13–Nb18 | 3.119 | 1 | 0.224 | 1.56 | 1.56 |
| Nb1–Nb6 | 3.128 | 1 | 0.243 | 1.56 | 1.56 |
| Nb3–Nb8 | 3.168 | 1 | 0.178 | 1.58 | 1.58 |
| Nb11–Nb16 | 3.179 | 1 | 0.186 | 1.59 | 1.59 |
| Nb2–Nb7 | 3.214 | 1 | 0.204 | 1.61 | 1.61 |
| Nb12–Nb17 | 3.214 | 1 | 0.205 | 1.61 | 1.61 |
| Nb2–Nb7 | 3.219 | 1 | 0.203 | 1.61 | 1.61 |
| Nb12–Nb17 | 3.219 | 1 | 0.204 | 1.61 | 1.61 |
| Nb11–Nb16 | 3.252 | 1 | 0.222 | 1.63 | 1.63 |
| Nb3–Nb8 | 3.263 | 1 | 0.212 | 1.63 | 1.63 |
| Nb1–Nb6 | 3.303 | 1 | 0.193 | 1.65 | 1.65 |
| Nb1–Nb5 | 3.309 | 1 | 0.196 | 1.62 | 1.69 |
| Nb17–Nb20 | 3.310 | 1 | 0.219 | 1.72 | 1.59 |
| Nb6–Nb9 | 3.311 | 1 | 0.196 | 1.62 | 1.69 |
| Nb13–Nb18 | 3.312 | 1 | 0.169 | 1.66 | 1.66 |
| Nb17–Nb7 | 3.312 | 1 | 0.188 | 1.66 | 1.66 |
| Nb10–Nb7 | 3.320 | 1 | 0.218 | 1.59 | 1.73 |
| Nb12–Nb2 | 3.322 | 1 | 0.196 | 1.66 | 1.66 |
| Nb13–Nb15 | 3.329 | 1 | 0.205 | 1.70 | 1.63 |
| Nb18–Nb19 | 3.331 | 1 | 0.205 | 1.70 | 1.63 |
| Nb10–Nb20 | 3.338 | 1 | 0.220 | 1.67 | 1.67 |
| Nb13–Nb3 | 3.345 | 1 | 0.182 | 1.67 | 1.67 |
| Nb18–Nb8 | 3.346 | 1 | 0.182 | 1.67 | 1.67 |
| Nb18–Nb8 | 3.348 | 1 | 0.181 | 1.67 | 1.67 |
| Nb13–Nb3 | 3.349 | 1 | 0.181 | 1.67 | 1.67 |
| Nb12–Nb2 | 3.365 | 1 | 0.191 | 1.68 | 1.68 |
| Nb17–Nb7 | 3.376 | 1 | 0.192 | 1.69 | 1.69 |
| Sr1–Pt2 | 3.237 | 1 | 0.140 | 1.49 | 1.75 |
| Sr2–Pt2 | 3.238 | 1 | 0.140 | 1.49 | 1.75 |
| Sr2–Pt8 | 3.238 | 1 | 0.139 | 1.49 | 1.75 |
| Sr1–Pt8 | 3.240 | 1 | 0.139 | 1.49 | 1.75 |
| Sr3–Pt10 | 3.294 | 1 | 0.129 | 1.52 | 1.78 |
| Sr3–Pt5 | 3.297 | 1 | 0.127 | 1.52 | 1.78 |
| Sr3–Pt7 | 3.297 | 1 | 0.128 | 1.52 | 1.78 |
| Sr4–Pt5 | 3.297 | 1 | 0.127 | 1.52 | 1.78 |
| Sr3–Pt11 | 3.299 | 1 | 0.126 | 1.52 | 1.78 |
| Sr3–Pt4 | 3.300 | 1 | 0.128 | 1.52 | 1.78 |
| Sr1–Pt10 | 3.301 | 1 | 0.128 | 1.52 | 1.78 |
| Sr4–Pt11 | 3.301 | 1 | 0.126 | 1.52 | 1.78 |
| Sr3–Pt1 | 3.303 | 1 | 0.127 | 1.52 | 1.78 |
| Sr2–Pt5 | 3.304 | 1 | 0.125 | 1.52 | 1.78 |
| Sr1–Pt11 | 3.305 | 1 | 0.124 | 1.52 | 1.78 |
| Sr1–Pt5 | 3.305 | 1 | 0.124 | 1.52 | 1.78 |
| Sr2–Pt11 | 3.305 | 1 | 0.124 | 1.52 | 1.78 |
| Sr1–Pt4 | 3.306 | 1 | 0.127 | 1.52 | 1.79 |
| Sr1–Pt7 | 3.310 | 1 | 0.125 | 1.52 | 1.79 |
| Sr4–Pt4 | 3.310 | 1 | 0.127 | 1.52 | 1.79 |
| Sr4–Pt1 | 3.315 | 1 | 0.125 | 1.52 | 1.79 |
| Sr1–Pt1 | 3.316 | 1 | 0.124 | 1.53 | 1.79 |
| Sr2–Pt4 | 3.316 | 1 | 0.126 | 1.53 | 1.79 |
| Sr2–Pt1 | 3.329 | 1 | 0.122 | 1.53 | 1.80 |
| Sr3–Pt2 | 3.331 | 1 | 0.121 | 1.53 | 1.80 |
| Sr4–Pt2 | 3.332 | 1 | 0.121 | 1.53 | 1.80 |
| Sr3–Pt8 | 3.333 | 1 | 0.121 | 1.53 | 1.80 |
| Sr4–Pt10 | 3.334 | 1 | 0.122 | 1.53 | 1.80 |
| Sr4–Pt8 | 3.334 | 1 | 0.121 | 1.53 | 1.80 |
| Sr4–Pt7 | 3.339 | 1 | 0.120 | 1.54 | 1.80 |
| Sr2–Pt10 | 3.342 | 1 | 0.121 | 1.54 | 1.80 |
| Sr2–Pt7 | 3.355 | 1 | 0.117 | 1.54 | 1.81 |
| Sr3–Nb18 | 3.681 | 1 | 0.075 | 1.66 | 2.02 |
| Sr4–Nb13 | 3.688 | 1 | 0.075 | 1.66 | 2.03 |
| Sr2–Nb7 | 3.707 | 1 | 0.072 | 1.67 | 2.04 |
| Sr4–Nb17 | 3.714 | 1 | 0.073 | 1.67 | 2.04 |
| Sr1–Sr2 | 3.187 | 1 | 0.068 | 1.59 | 1.59 |
| Sr3–Sr4 | 3.211 | 1 | 0.065 | 1.61 | 1.61 |
| Sr3–Sr4 | 3.220 | 1 | 0.064 | 1.61 | 1.61 |
| Sr1–Sr2 | 3.244 | 1 | 0.063 | 1.62 | 1.62 |
| Sr2–Sr4 | 3.339 | 1 | 0.054 | 1.67 | 1.67 |
| Sr1–Sr3 | 3.342 | 1 | 0.055 | 1.67 | 1.67 |
| Sr1–Sr3 | 3.346 | 1 | 0.054 | 1.67 | 1.67 |
| Sr2–Sr4 | 3.348 | 1 | 0.054 | 1.67 | 1.67 |

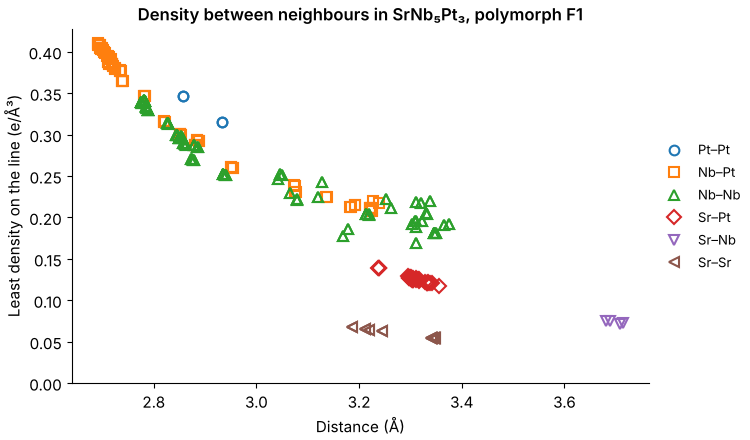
The least electron density on the straight line between each pair of neighbours, against their distance.

This is the density in e/Å³ along the densest contact of each pair of elements, against the share of the way from the first atom to the second.

| Share | Pt–Pt, 2.86 Å | Nb–Pt, 2.69 Å | Nb–Nb, 2.78 Å | Sr–Pt, 3.24 Å | Sr–Nb, 3.68 Å | Sr–Sr, 3.19 Å |
| --- | --- | --- | --- | --- | --- | --- |
| 0.15 | 19.6 | 10.7 | 9.66 | 5.49 | 3.85 | 5.78 |
| 0.20 | 8.1 | 5.48 | 5.16 | 2.69 | 1.9 | 2.79 |
| 0.25 | 3.47 | 3.09 | 2.84 | 1.4 | 0.82 | 1.48 |
| 0.30 | 1.55 | 1.59 | 1.45 | 0.664 | 0.328 | 0.706 |
| 0.35 | 0.8 | 0.838 | 0.773 | 0.316 | 0.144 | 0.32 |
| 0.40 | 0.497 | 0.52 | 0.484 | 0.179 | 0.0867 | 0.151 |
| 0.45 | 0.378 | 0.418 | 0.372 | 0.14 | 0.0753 | 0.0848 |
| 0.50 | 0.347 | 0.423 | 0.342 | 0.152 | 0.0804 | 0.0676 |
| 0.55 | 0.378 | 0.509 | 0.37 | 0.2 | 0.0938 | 0.0848 |
| 0.60 | 0.497 | 0.712 | 0.48 | 0.292 | 0.117 | 0.151 |
| 0.65 | 0.8 | 1.14 | 0.767 | 0.481 | 0.169 | 0.32 |
| 0.70 | 1.55 | 2.13 | 1.44 | 0.914 | 0.314 | 0.705 |
| 0.75 | 3.47 | 4.44 | 2.83 | 2.04 | 0.782 | 1.48 |
| 0.80 | 8.09 | 9.66 | 5.15 | 5.14 | 2.15 | 2.79 |
| 0.85 | 19.6 | 23.8 | 9.66 | 13.3 | 5.09 | 5.78 |

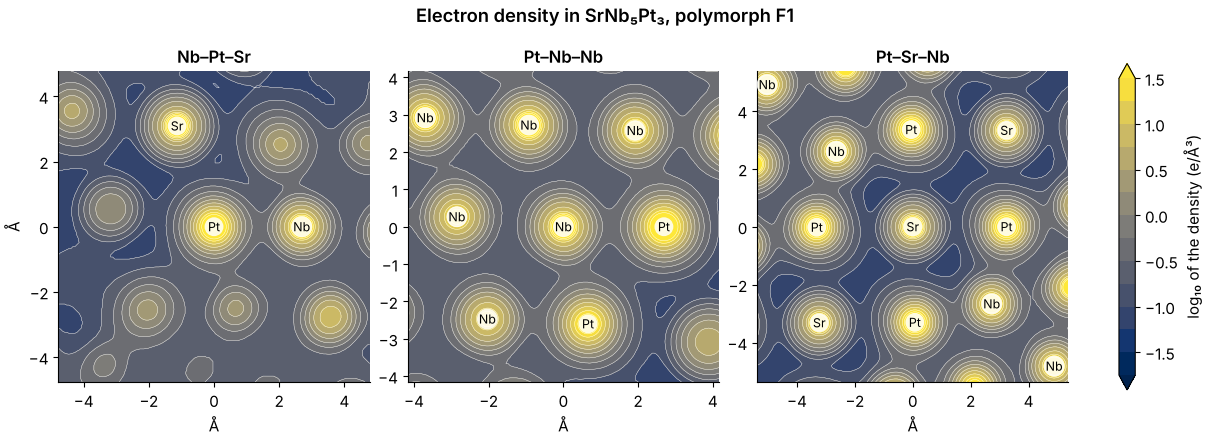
The density of all electrons in planes through Nb–Pt–Sr, Pt–Nb–Nb and Pt–Sr–Nb, with contours a quarter of a decade apart. Atoms within 0.35 Å of a plane are labelled.

The electron localisation function, ELF, is near 1 where electrons pair, 0.5 in a uniform gas, and near 0 between closed shells. It was found from the smooth valence orbitals on a grid of 40×40×96 points, so it is only qualitative near a nucleus, and means nothing inside the cores. These are its values along the same lines.

| Share | Pt–Pt | Nb–Pt | Nb–Nb | Sr–Pt | Sr–Nb | Sr–Sr |
| --- | --- | --- | --- | --- | --- | --- |
| 0.25 | 0.54 | 0.81 | 0.81 | 0.86 | 0.78 | 0.86 |
| 0.30 | 0.40 | 0.66 | 0.64 | 0.70 | 0.42 | 0.77 |
| 0.35 | 0.29 | 0.40 | 0.41 | 0.34 | 0.09 | 0.48 |
| 0.40 | 0.25 | 0.24 | 0.29 | 0.11 | 0.04 | 0.15 |
| 0.45 | 0.27 | 0.25 | 0.28 | 0.09 | 0.06 | 0.03 |
| 0.50 | 0.28 | 0.33 | 0.29 | 0.19 | 0.10 | 0.02 |
| 0.55 | 0.27 | 0.39 | 0.28 | 0.31 | 0.12 | 0.03 |
| 0.60 | 0.25 | 0.40 | 0.29 | 0.34 | 0.10 | 0.15 |
| 0.65 | 0.29 | 0.41 | 0.41 | 0.34 | 0.08 | 0.49 |
| 0.70 | 0.40 | 0.47 | 0.64 | 0.38 | 0.14 | 0.77 |
| 0.75 | 0.54 | 0.57 | 0.80 | 0.47 | 0.41 | 0.87 |

| Pair | Mean ELF where the density is least |
| --- | --- |
| Pt–Pt | 0.28 |
| Nb–Pt | 0.24 |
| Nb–Nb | 0.28 |
| Sr–Pt | 0.10 |
| Sr–Nb | 0.06 |
| Sr–Sr | 0.02 |

Its maxima above 0.6 that lie over 0.45 Å from every nucleus mark bonding pairs, lone pairs, or the closed outer shell of an anion or a cation. One this close to a heavy atom can lie inside its core. In a void with almost no density the function is unreliable. This is the highest beside each site.

| Nearest site | ELF | Fractional position | Distance (Å) | Next nearest | Its distance (Å) |
| --- | --- | --- | --- | --- | --- |
| Sr2 | 0.88 | 0.325 0.275 0.927 | 0.68 | Pt5 | 2.72 |
| Sr3 | 0.88 | 0.825 0.825 0.854 | 0.67 | Pt1 | 2.65 |
| Sr1 | 0.88 | 0.825 0.250 0.854 | 0.67 | Pt1 | 2.66 |
| Sr4 | 0.88 | 0.225 0.775 0.854 | 0.68 | Pt7 | 2.73 |
| Nb19 | 0.86 | 0.725 0.650 0.365 | 0.52 | Pt3 | 2.47 |
| Nb9 | 0.85 | 0.600 0.175 0.302 | 0.59 | Pt6 | 2.45 |
| Nb15 | 0.85 | 0.075 0.650 0.365 | 0.59 | Pt3 | 2.42 |
| Nb16 | 0.85 | 0.675 0.600 0.510 | 0.55 | Pt3 | 2.41 |
| Nb14 | 0.85 | 0.000 0.900 0.219 | 0.54 | Nb13 | 2.32 |
| Nb4 | 0.85 | 0.000 0.500 0.219 | 0.58 | Nb13 | 2.28 |
| Nb5 | 0.85 | 0.225 0.150 0.302 | 0.53 | Pt12 | 2.40 |
| Nb11 | 0.85 | 0.075 0.650 0.510 | 0.53 | Pt9 | 2.40 |
| Nb1 | 0.85 | 0.175 0.125 0.562 | 0.51 | Nb7 | 2.42 |
| Nb6 | 0.85 | 0.575 0.175 0.521 | 0.55 | Nb10 | 2.24 |
| Nb20 | 0.85 | 0.325 0.925 0.458 | 0.55 | Nb1 | 2.25 |
| Nb2 | 0.85 | 0.775 0.375 0.667 | 0.56 | Pt10 | 2.15 |
| Nb10 | 0.85 | 0.325 0.350 0.458 | 0.53 | Nb1 | 2.27 |
| Nb12 | 0.85 | 0.775 0.875 0.667 | 0.55 | Pt4 | 2.16 |
| Nb18 | 0.85 | 0.775 0.725 0.094 | 0.57 | Pt2 | 2.35 |
| Nb8 | 0.85 | 0.650 0.175 0.156 | 0.55 | Pt12 | 2.42 |
| Nb13 | 0.85 | 0.175 0.725 0.094 | 0.58 | Pt2 | 2.34 |
| Nb7 | 0.85 | 0.300 0.400 0.635 | 0.53 | Nb11 | 2.42 |
| Nb3 | 0.85 | 0.275 0.275 0.135 | 0.53 | Pt5 | 2.31 |
| Nb17 | 0.85 | 0.300 0.900 0.635 | 0.55 | Nb1 | 2.34 |

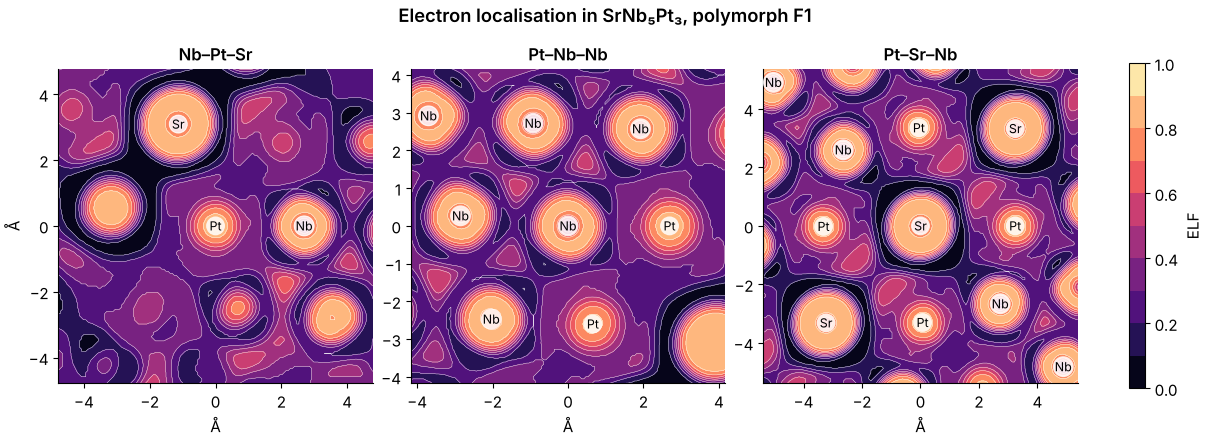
The electron localisation function of the valence electrons in planes through Nb–Pt–Sr, Pt–Nb–Nb and Pt–Sr–Nb. Atoms within 0.35 Å of a plane are labelled, and values inside their cores mean nothing. Any specks or ragged edges where the density is low are numerical noise.

VASP averages an electron's electrostatic energy in the smooth density over a small sphere round each nucleus. Between atoms of one element, a lower energy tends to bind the core electrons more tightly. It isn't a core level, which also feels exchange and correlation, and the true shape of the atom's own shells inside its sphere. So calculated core levels can split by more or less. These are VASP's values in eV, with the atoms in order of atomic number.

```
 average (electrostatic) potential at core
       1 -56.1193       2 -56.1695       3 -56.1744       4 -56.2270       5-104.7369
       6-105.3886       7-105.4533       8-104.2281       9-104.9217      10-104.7366
      11-105.3975      12-105.4539      13-104.9216      14-104.2705      15-104.8161
      16-105.3795      17-105.5690      18-104.2253      19-104.9642      20-104.8166
      21-105.3912      22-105.5692      23-104.9642      24-104.2707      25 -91.8977
      26 -91.8933      27 -92.4602      28 -91.8993      29 -91.8724      30 -92.3760
      31 -91.9305      32 -91.8918      33 -92.4590      34 -91.9324      35 -91.8730
      36 -92.3772
```

| Site | Energy at the core (eV) | Below the element's mean (eV) | Madelung potential of the Bader charges (V) |
| --- | --- | --- | --- |
| Sr1 | -56.119 | -0.05 | -10.90 |
| Sr2 | -56.169 | 0.00 | -10.74 |
| Sr3 | -56.174 | 0.00 | -10.65 |
| Sr4 | -56.227 | +0.05 | -10.49 |
| Nb1 | -104.737 | -0.24 | -0.57 |
| Nb2 | -105.389 | +0.41 | -7.97 |
| Nb3 | -105.453 | +0.48 | -11.65 |
| Nb4 | -104.228 | -0.75 | +1.65 |
| Nb5 | -104.922 | -0.05 | -4.60 |
| Nb6 | -104.737 | -0.24 | -0.56 |
| Nb7 | -105.397 | +0.42 | -6.48 |
| Nb8 | -105.454 | +0.48 | -11.62 |
| Nb9 | -104.922 | -0.05 | -4.63 |
| Nb10 | -104.270 | -0.70 | +3.43 |
| Nb11 | -104.816 | -0.16 | +0.38 |
| Nb12 | -105.379 | +0.41 | -7.98 |
| Nb13 | -105.569 | +0.60 | -13.00 |
| Nb14 | -104.225 | -0.75 | +1.64 |
| Nb15 | -104.964 | -0.01 | -4.89 |
| Nb16 | -104.817 | -0.16 | +0.41 |
| Nb17 | -105.391 | +0.42 | -6.49 |
| Nb18 | -105.569 | +0.60 | -12.99 |
| Nb19 | -104.964 | -0.01 | -4.91 |
| Nb20 | -104.271 | -0.70 | +3.42 |
| Pt1 | -91.898 | -0.17 | +10.29 |
| Pt2 | -91.893 | -0.18 | +10.30 |
| Pt3 | -92.460 | +0.39 | +14.64 |
| Pt4 | -91.899 | -0.17 | +10.35 |
| Pt5 | -91.872 | -0.20 | +7.98 |
| Pt6 | -92.376 | +0.30 | +12.40 |
| Pt7 | -91.930 | -0.14 | +10.33 |
| Pt8 | -91.892 | -0.18 | +10.29 |
| Pt9 | -92.459 | +0.39 | +14.65 |
| Pt10 | -91.932 | -0.14 | +10.39 |
| Pt11 | -91.873 | -0.20 | +7.95 |
| Pt12 | -92.377 | +0.31 | +12.40 |

The Madelung potentials are Ewald sums over point charges at the other nuclei. A higher one binds electrons more tightly, but it leaves out the atom's own charge and the shapes of its neighbours, so it need not follow small shifts. Their energy, E = ½ Σ qV, is -4.89 eV per atom with the Bader charges.
